# Growing a film: the amorphous limit and substrates: Rb2Sr2AsN, polymorph F1

The nominal charges in Rb2Sr2AsN are Rb +1, Sr +2, As -3 and N -3.

Five copies of S1, of 96 atoms each, were melted in the learned potential at 2500 K, which is superheated and no melting point, and held there for 8 ps. Each liquid was relaxed as it stood, and also cooled from 1875 to 500 K at 43 K/ps and then relaxed.

To melt it, the crystal was expanded and heated in steps. The slowest element's mean square displacement in each step, as the median of the five, and then in each held liquid over its second half:
```
1200 K  0.33 Å²
1600 K  0.52 Å²
2000 K  1.23 Å²
2500 K  7.64 Å²
in the liquids: 15.8 11.3 12.8 12.0 15.0 Å²
```

Energies in meV/atom at 0 K. Strongest Bragg peak (S1 has 1.00; above 0.5 not counted as a glass). Share of the nominal anions bonded to another one.
```
melt  quench   E - E(S1)  V/V(S1)  Bragg peak  paired anions
   1  at once     +179.2     1.16        0.09           0.31
   2  at once     +137.4     1.10        0.11           0.31
   3  at once     +110.6     1.15        0.10           0.25
   4  at once     +113.8     1.19        0.09           0.28
   5  at once     +172.2     1.19        0.12           0.34
   1  cooled      +115.8     1.29        0.11           0.44
   2  cooled       +98.3     1.21        0.10           0.28
   3  cooled       +68.0     1.30        0.11           0.19
   4  cooled       +96.6     1.23        0.08           0.31
   5  cooled       +85.1     1.25        0.13           0.28
at once: 5 glasses, lowest +110.6, mean +142.6, standard deviation 32.0
cooled: 5 glasses, lowest +68.0, mean +92.8, standard deviation 17.7
```

The samples are small and were cooled in picoseconds, so a real amorphous film would lie lower, and the limit is an upper bound. The standard deviation is between melts, and leaves out the error of the potential. Only lattices were compared, with nothing calculated of the interface or of reactions at it. Matches in large cells often arise by chance. The glasses have more bonds between anions than the crystal, so they aren't quite the same compound in another arrangement.

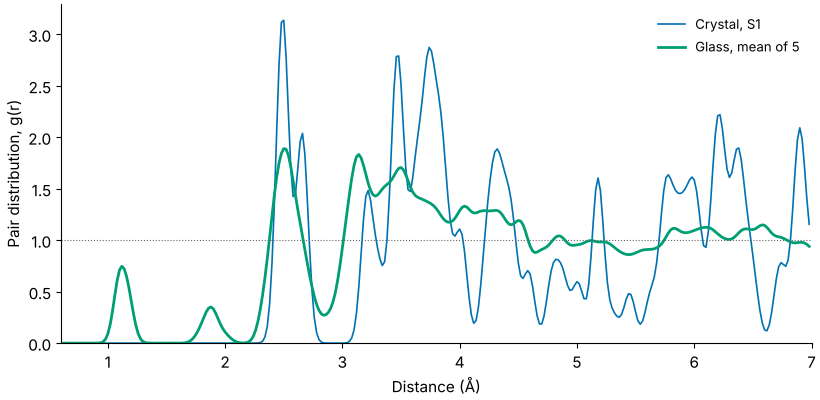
The pair distribution of all atoms in S1 and in the cooled glasses, broadened by 0.05 Å.

Each close polymorph's matches follow. Planes are indexed in the conventional cell on the first line, and a positive strain stretches the film.

```
F1: P-1, a b c 7.657 15.335 16.750, angles 84.1 82.8 88.7, from DFT, at this ordering's positions with shared sites taken as one
substrate  face        film plane  cells, film:substrate  area (Å²)  film's strains (%)
CaF2       (0 0 1)     (0 0 1)                       1:8      117.2  +1.10 -1.25
Si         (0 0 1)     (0 0 1)                       1:8      118.1  +1.50 -0.85
GaP        (0 0 1)     (0 0 1)                       1:8      118.3  +1.59 -0.77
NdGaO3     (1 0 1)     (0 0 1)                       1:2      119.2  +1.97 -0.39
LaAlO3     (0 1 -1 2)  (0 0 1)                       1:4      114.4  -0.22 -2.37
substrates that match: 5 of 29
```

```
S1: C2/m, a b c 12.730 5.207 12.984, angles 90.0 109.5 90.0, from DFT
substrate  face        film plane  cells, film:substrate  area (Å²)  film's strains (%)
MgO        (1 1 1)     (1 0 -1)                     1:10       75.9  -0.28 -1.53
substrates that match: 1 of 29
```

```
S8: P1, a b c 7.525 14.896 17.335, angles 94.2 97.6 90.9, from DFT
substrate  face        film plane  cells, film:substrate  area (Å²)  film's strains (%)
LaAlO3     (0 1 -1 2)  (0 0 1)                       1:4      114.4  +1.90 +0.12
substrates that match: 1 of 29
```

```
S2: P2_1/m, a b c 12.715 5.207 24.560, angles 90.0 95.2 90.0, from DFT
substrates that match: 0 of 29
```

```
F2: P1, a b c 7.518 15.100 16.906, angles 83.4 83.0 89.3, from DFT, at this ordering's positions with shared sites taken as one
substrate  face        film plane  cells, film:substrate  area (Å²)  film's strains (%)
LaAlO3     (0 1 -1 2)  (0 0 1)                       1:4      114.4  +0.95 -0.22
CaF2       (0 0 1)     (0 0 1)                       1:8      117.2  +2.28 +0.94
Pt         (1 1 1)     (0 0 1)                      1:17      113.6  +2.64 -2.49
Si         (0 0 1)     (0 0 1)                       1:8      118.1  +2.69 +1.34
GaP        (0 0 1)     (0 0 1)                       1:8      118.3  +2.78 +1.43
substrates that match: 5 of 29
```

```
S33: P-1, a b c 10.711 11.108 17.092, angles 107.1 97.8 92.0, from DFT
substrate  face        film plane  cells, film:substrate  area (Å²)  film's strains (%)
NdGaO3     (1 0 1)     (0 0 1)                       1:2      119.2  +2.60 -2.28
GaP        (0 0 1)     (0 0 1)                       1:8      118.3  +2.30 -2.73
Si         (0 0 1)     (0 0 1)                       1:8      118.1  +2.22 -2.81
substrates that match: 3 of 29
```

```
S5: Cm, a b c 12.804 5.177 36.781, angles 90.0 92.4 90.0, from DFT
substrate  face        film plane  cells, film:substrate  area (Å²)  film's strains (%)
Cu         (1 1 1)     (0 0 1)                      2:12       65.9  +2.18 -2.73
substrates that match: 1 of 29
```

```
S4: C2/m, a b c 24.699 5.202 22.109, angles 90.0 120.8 90.0, from DFT
substrate  face        film plane  cells, film:substrate  area (Å²)  film's strains (%)
MgO        (1 1 1)     (2 0 -1)                     1:13       98.7  +1.15 -1.43
SiC        (0 0 0 1)   (1 0 0)                      1:14      114.6  +2.35 -2.67
substrates that match: 2 of 29
```

```
S6: C2/m, a b c 36.181 5.186 13.635, angles 90.0 107.6 90.0, from DFT
substrate  face        film plane  cells, film:substrate  area (Å²)  film's strains (%)
MgO        (1 1 1)     (2 0 -1)                     1:13       98.7  +0.83 -1.13
substrates that match: 1 of 29
```

```
F3: P-1, a b c 11.003 11.301 16.778, angles 80.2 71.3 88.3, from DFT, at this ordering's positions with shared sites taken as one
substrates that match: 0 of 29
```

```
S51: Pm, a b c 11.045 10.639 16.618, angles 90.0 99.5 90.0, from DFT
substrate  face        film plane  cells, film:substrate  area (Å²)  film's strains (%)
CaF2       (0 0 1)     (0 0 1)                       1:8      117.2  +1.75 -1.98
Si         (0 0 1)     (0 0 1)                       1:8      118.1  +2.16 -1.59
GaP        (0 0 1)     (0 0 1)                       1:8      118.3  +2.25 -1.51
NdGaO3     (1 0 1)     (0 0 1)                       1:2      119.2  +2.64 -1.14
substrates that match: 4 of 29
```

Those substrates' conventional cells, in Å, as relaxed in r²SCAN+rVV10:
```
CaF2     Fm-3m     5.413 5.413 5.413
Si       Fd-3m     5.434 5.434 5.434
GaP      F-43m     5.439 5.439 5.439
NdGaO3   Pnma      5.504 7.711 5.429
LaAlO3   R-3c      5.351 5.351 13.075
MgO      Fm-3m     4.187 4.187 4.187
Pt       Fm-3m     3.929 3.929 3.929
Cu       Fm-3m     3.561 3.561 3.561
SiC      P6_3mc    3.074 3.074 10.063
```
